# Thermal expansion and heat capacity: TaVAu2O6, polymorph F2

The nominal charges in TaVAu2O6 are Ta +5, V +5, Au +1 and O -2.

The phonons here are calculated in the learned interatomic potential that was used for the structure search.

A harmonic crystal doesn't expand. A real one does because its frequencies change with strain, so that straining it can lower the phonons' free energy at the cost of some elastic energy. Two routes are taken. The first expands to first order about the static structure, which gives every direction. The second finds the least of the free energy over several volumes, which also gives the bulk modulus against temperature, but it keeps the static shape of the cell at each volume. Neither includes the change of frequency that the phonons' own amplitudes bring.

Polymorph F2's values are those of ordering F2-1 (C2/m, 20 atoms) alone. It stands for 100% of the weight at 300 K, which is its own and that of any other orderings that weren't calculated and are assigned to it. It is periodic, so disorder among the sites isn't included.

## Polymorph F2

The ordering (C2/m, 20 atoms) was taken from DFT and relaxed again in the learned potential, since phonons need a structure at rest in the forces that are used. Its volume went from 13.322 to 13.230 Å³ per atom, a change of −0.7%, and the furthest that an atom moved within the cell was 0.024 Å. The conventional cell is then a = 17.704, b = 5.786 and c = 5.298 Å, with α = 90.0°, β = 102.8° and γ = 90.0°.

The force constants come from moving each of the 20 atoms of the primitive cell by ±0.02 Å along three axes, in a supercell of 2680 atoms. On a mesh of 12×10×6 wave vectors, which avoids Γ, the frequencies reach 30.34 THz and average 10.50 THz. The lowest is 0.23 THz, so none is imaginary.

The mesh's modes are spread as follows, per atom of the crystal. Each mode is divided among the elements by their shares of its kinetic energy.

| Frequency (THz) | All | O | V | Ta | Au |
| --- | --- | --- | --- | --- | --- |
| 0.00 to 1.01 | 0.0137 | 0.0017 | 0.0009 | 0.0034 | 0.0078 |
| 1.01 to 2.02 | 0.2012 | 0.0179 | 0.0068 | 0.0315 | 0.1450 |
| 2.02 to 3.03 | 0.3418 | 0.0255 | 0.0100 | 0.0640 | 0.2424 |
| 3.03 to 4.05 | 0.1928 | 0.0134 | 0.0047 | 0.0393 | 0.1354 |
| 4.05 to 5.06 | 0.1496 | 0.0714 | 0.0352 | 0.0215 | 0.0215 |
| 5.06 to 6.07 | 0.2011 | 0.1190 | 0.0432 | 0.0248 | 0.0141 |
| 6.07 to 7.08 | 0.2140 | 0.1223 | 0.0361 | 0.0489 | 0.0067 |
| 7.08 to 8.09 | 0.1931 | 0.1334 | 0.0266 | 0.0271 | 0.0061 |
| 8.09 to 9.10 | 0.1643 | 0.1426 | 0.0081 | 0.0113 | 0.0023 |
| 9.10 to 10.11 | 0.1222 | 0.1037 | 0.0121 | 0.0054 | 0.0011 |
| 10.11 to 11.12 | 0.1710 | 0.1504 | 0.0133 | 0.0058 | 0.0015 |
| 11.12 to 12.14 | 0.0851 | 0.0767 | 0.0024 | 0.0048 | 0.0012 |
| 12.14 to 13.15 | 0.0635 | 0.0527 | 0.0008 | 0.0048 | 0.0052 |
| 13.15 to 14.16 | 0.0776 | 0.0755 | 0.0016 | 0.0005 | 0.0001 |
| 14.16 to 15.17 | 0.0907 | 0.0855 | 0.0032 | 0.0005 | 0.0015 |
| 15.17 to 16.18 | 0.1157 | 0.1051 | 0.0031 | 0.0003 | 0.0072 |
| 16.18 to 17.19 | 0.0025 | 0.0022 | 0.0001 | 0.0000 | 0.0001 |
| 18.20 to 19.22 | 0.0163 | 0.0147 | 0.0014 | 0.0002 | 0.0000 |
| 19.22 to 20.23 | 0.1024 | 0.0796 | 0.0221 | 0.0007 | 0.0000 |
| 20.23 to 21.24 | 0.0654 | 0.0530 | 0.0122 | 0.0002 | 0.0001 |
| 21.24 to 22.25 | 0.0236 | 0.0200 | 0.0035 | 0.0001 | 0.0000 |
| 22.25 to 23.26 | 0.0278 | 0.0247 | 0.0027 | 0.0003 | 0.0000 |
| 23.26 to 24.27 | 0.0293 | 0.0267 | 0.0016 | 0.0009 | 0.0001 |
| 24.27 to 25.28 | 0.0878 | 0.0710 | 0.0153 | 0.0013 | 0.0002 |
| 25.28 to 26.30 | 0.1160 | 0.0937 | 0.0218 | 0.0004 | 0.0001 |
| 26.30 to 27.31 | 0.0292 | 0.0238 | 0.0051 | 0.0002 | 0.0000 |
| 27.31 to 28.32 | 0.0024 | 0.0020 | 0.0002 | 0.0001 | 0.0000 |
| 28.32 to 29.33 | 0.0565 | 0.0510 | 0.0041 | 0.0013 | 0.0002 |
| 29.33 to 30.34 | 0.0435 | 0.0407 | 0.0021 | 0.0006 | 0.0001 |

### Heat capacity and entropy

With x = hν/kT, a mode adds k·x²eˣ/(eˣ − 1)² to the heat capacity, k[x/(eˣ − 1) − ln(1 − e⁻ˣ)] to the entropy, and hν/2 + kT ln(1 − e⁻ˣ) to the free energy. These are averaged over the mesh, and given per atom. The mean square frequency is 173.00 THz², which corresponds to a Debye temperature of (h/k)·√(5⟨ν²⟩/3) = 815 K.

| T (K) | Free energy (meV) | Energy (meV) | Entropy (k) | Cv (k) | Cv (J/(g K)) |
| --- | --- | --- | --- | --- | --- |
| 0 | 65.12 | 65.12 | 0.0000 | 0.0000 | 0.0000 |
| 30 | 65.05 | 65.33 | 0.1071 | 0.2615 | 0.0301 |
| 40 | 64.92 | 65.62 | 0.2039 | 0.4170 | 0.0480 |
| 50 | 64.69 | 66.04 | 0.3128 | 0.5634 | 0.0649 |
| 75 | 63.71 | 67.62 | 0.6054 | 0.8939 | 0.1030 |
| 100 | 62.08 | 69.86 | 0.9023 | 1.1757 | 0.1354 |
| 125 | 59.83 | 72.65 | 1.1907 | 1.4108 | 0.1625 |
| 150 | 56.96 | 75.91 | 1.4657 | 1.6066 | 0.1851 |
| 200 | 49.54 | 83.52 | 1.9721 | 1.9120 | 0.2202 |
| 250 | 40.05 | 92.27 | 2.4242 | 2.1375 | 0.2462 |
| 300 | 28.71 | 101.86 | 2.8296 | 2.3073 | 0.2658 |
| 350 | 15.72 | 112.10 | 3.1954 | 2.4366 | 0.2807 |
| 400 | 1.22 | 122.82 | 3.5276 | 2.5358 | 0.2921 |
| 450 | −14.64 | 133.92 | 3.8309 | 2.6129 | 0.3010 |
| 500 | −31.75 | 145.31 | 4.1094 | 2.6734 | 0.3079 |
| 600 | −69.35 | 168.75 | 4.6051 | 2.7600 | 0.3179 |
| 700 | −110.93 | 192.79 | 5.0351 | 2.8173 | 0.3245 |
| 800 | −155.99 | 217.25 | 5.4141 | 2.8567 | 0.3291 |
| 900 | −204.12 | 242.00 | 5.7522 | 2.8849 | 0.3323 |
| 1000 | −255.03 | 266.95 | 6.0573 | 2.9056 | 0.3347 |

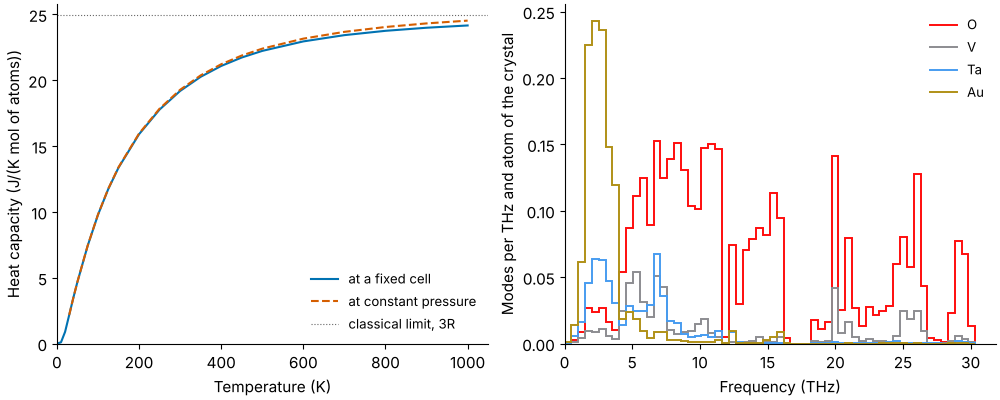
The lattice's heat capacity in F2 (left), and the density of the phonons from which it comes, divided among the elements by their shares of each mode's kinetic energy (right).

### Stiffness

The cell was strained by ±0.6% in each of the six Voigt directions, with shears as engineering strains, and its atoms were relaxed each time. x, y and z are the Cartesian axes in which the conventional cell's unit vectors are a = (1.000, 0.000, 0.000), b = (0.000, 1.000, 0.000), c = (−0.222, 0.000, 0.975). Stresses are in GPa, and positive in tension.

| Strain | xx | yy | zz | yz | xz | xy | Energy (meV/atom) | Largest shift (Å) |
| --- | --- | --- | --- | --- | --- | --- | --- | --- |
| +xx | 1.946 | 0.621 | 0.385 | 0.000 | 0.131 | 0.000 | 0.484 | 0.015 |
| −xx | −1.986 | −0.648 | −0.399 | 0.000 | −0.144 | 0.000 | 0.490 | 0.016 |
| +yy | 0.626 | 1.262 | 0.355 | 0.000 | 0.051 | 0.000 | 0.314 | 0.010 |
| −yy | −0.641 | −1.302 | −0.367 | 0.000 | −0.053 | 0.000 | 0.321 | 0.010 |
| +zz | 0.387 | 0.353 | 0.484 | 0.000 | 0.044 | 0.000 | 0.121 | 0.017 |
| −zz | −0.398 | −0.369 | −0.512 | 0.000 | −0.042 | 0.000 | 0.125 | 0.017 |
| +yz | 0.000 | −0.002 | −0.003 | 0.288 | 0.000 | 0.000 | 0.071 | 0.010 |
| −yz | 0.000 | −0.002 | −0.003 | −0.288 | 0.000 | 0.000 | 0.071 | 0.010 |
| +xz | 0.139 | 0.053 | 0.043 | 0.000 | 0.221 | 0.000 | 0.055 | 0.010 |
| −xz | −0.135 | −0.051 | −0.043 | 0.000 | −0.220 | 0.000 | 0.055 | 0.010 |
| +xy | 0.002 | 0.001 | 0.000 | 0.000 | 0.000 | 0.165 | 0.041 | 0.011 |
| −xy | 0.002 | 0.001 | 0.000 | 0.000 | 0.000 | −0.165 | 0.041 | 0.011 |

Each column of the stiffness is the difference between two such stresses over 0.012. So C₁₁ = (1.946 − (−1.986))/0.012 = 327.7 GPa. Making the matrix symmetric and giving it the relaxed structure's symmetry changes no entry by more than 0.1 GPa.

| C (GPa) | xx | yy | zz | yz | xz | xy |
| --- | --- | --- | --- | --- | --- | --- |
| xx | 327.7 | 105.7 | 65.4 | 0.0 | 22.9 | 0.0 |
| yy | 105.7 | 213.7 | 60.1 | 0.0 | 8.7 | 0.0 |
| zz | 65.4 | 60.1 | 83.0 | 0.0 | 7.2 | 0.0 |
| yz | 0.0 | 0.0 | 0.0 | 48.0 | 0.0 | 0.0 |
| xz | 22.9 | 8.7 | 7.2 | 0.0 | 36.7 | 0.0 |
| xy | 0.0 | 0.0 | 0.0 | 0.0 | 0.0 | 27.4 |

Its least eigenvalue is 27.4 GPa, so it resists every strain. Its inverse is the compliance S, and one over the sum of S's upper left nine entries is the static bulk modulus under even pressure, 77.9 GPa.

### Grüneisen parameters

The force constants were calculated again in each of the twelve strained cells. A mode with eigenvector e and angular frequency ω then has γᵢ = −⟨e|∂D/∂εᵢ|e⟩/(2ω²) = −∂ln ω/∂εᵢ, where D is the dynamical matrix, and its volume parameter is the mean of γ along x, y and z. The optical modes at Γ are these. Each tensor is given the relaxed structure's symmetry, since a supercell can have less. Modes within 0.005 THz share their mean. No separate long-range electric term is added to the phonons, so the splitting of longitudinal from transverse optical modes is missing at Γ and rough near it.

| Mode | THz | Mostly | γ xx | γ yy | γ zz | γ volume |
| --- | --- | --- | --- | --- | --- | --- |
| 4 | 1.69 | Au 65% | 1.14 | −0.12 | 0.55 | 0.52 |
| 5 | 1.79 | Au 88% | −0.69 | −0.83 | 4.08 | 0.86 |
| 6 | 2.11 | Ta 48% | 1.20 | 0.80 | 0.62 | 0.88 |
| 7 | 2.17 | Au 97% | 0.73 | 0.58 | 4.19 | 1.83 |
| 8 | 2.24 | Au 96% | −0.37 | 0.70 | 3.66 | 1.33 |
| 9 | 2.67 | Au 64% | 0.48 | 0.11 | 0.24 | 0.28 |
| 10 | 2.80 | Au 80% | 0.30 | 0.09 | 0.18 | 0.19 |
| 11 | 3.08 | Ta 61% | −2.74 | −2.23 | −0.68 | −1.88 |
| 12 | 3.12 | Au 92% | 0.81 | 1.21 | 3.33 | 1.78 |
| 13 | 3.45 | Au 76% | 0.40 | 0.70 | 1.61 | 0.90 |
| 14 | 3.70 | Au 98% | −0.29 | 6.00 | 0.82 | 2.18 |
| 15 | 3.74 | Au 98% | 0.73 | 5.82 | 0.52 | 2.36 |
| 16 | 4.10 | O 88% | −2.17 | −4.48 | 0.52 | −2.04 |
| 17 | 4.47 | O 60% | 0.70 | 0.74 | 0.47 | 0.63 |
| 18 | 4.82 | V 46% | −1.21 | −0.03 | 0.27 | −0.32 |
| 19 | 4.95 | O 90% | −0.51 | −1.66 | 0.61 | −0.52 |
| 20 | 5.29 | O 31% | −0.30 | 0.16 | 0.15 | 0.00 |
| 21 | 5.30 | O 51% | 0.10 | 0.37 | 0.42 | 0.30 |
| 22 | 5.73 | V 32% | −0.70 | −0.32 | −0.25 | −0.42 |
| 23 | 6.19 | O 93% | −0.06 | −1.23 | 0.84 | −0.15 |
| 24 | 6.44 | Ta 67% | 0.71 | 0.90 | −0.01 | 0.53 |
| 25 | 6.59 | O 97% | 0.60 | −1.58 | −0.08 | −0.35 |
| 26 | 6.93 | Ta 66% | 1.19 | 1.89 | 0.98 | 1.35 |
| 27 | 7.15 | V 42% | 1.80 | 1.56 | 0.23 | 1.20 |
| 28 | 7.20 | V 42% | 1.40 | 0.47 | 0.23 | 0.70 |
| 29 | 8.03 | O 80% | 0.33 | −0.82 | −0.15 | −0.21 |
| 30 | 8.12 | O 85% | 0.14 | 1.03 | 0.44 | 0.54 |
| 31 | 8.24 | O 98% | −1.49 | 0.30 | 0.56 | −0.21 |
| 32 | 8.53 | O 81% | −0.85 | 1.17 | 0.39 | 0.23 |
| 33 | 8.59 | O 91% | −0.82 | 0.24 | −0.43 | −0.34 |
| 34 | 9.39 | O 86% | −0.38 | 0.39 | −0.33 | −0.11 |
| 35 | 9.52 | O 73% | −0.39 | −1.30 | −0.03 | −0.57 |
| 36 | 10.30 | O 95% | 2.07 | 0.79 | 1.01 | 1.29 |
| 37 | 10.37 | O 98% | −0.02 | 0.15 | 0.15 | 0.09 |
| 38 | 10.59 | O 95% | −0.37 | 0.26 | 0.04 | −0.02 |
| 39 | 10.61 | O 75% | −0.22 | −0.14 | 0.28 | −0.03 |
| 40 | 11.15 | O 90% | 1.65 | 0.29 | 0.83 | 0.93 |
| 41 | 11.63 | O 94% | 1.25 | 0.36 | 0.98 | 0.86 |
| 42 | 12.44 | O 81% | 2.13 | 0.66 | 0.57 | 1.12 |
| 43 | 13.15 | O 97% | 5.17 | 0.67 | 0.89 | 2.24 |
| 44 | 14.03 | O 97% | 2.56 | 0.24 | 0.19 | 1.00 |
| 45 | 15.12 | O 94% | 2.51 | 0.90 | 0.71 | 1.37 |
| 46 | 15.37 | O 96% | 3.94 | 1.04 | 0.83 | 1.94 |
| 47 | 15.39 | O 92% | 3.40 | 1.24 | 0.67 | 1.77 |
| 48 | 15.94 | O 87% | 1.07 | 0.25 | 0.52 | 0.61 |
| 49 | 18.25 | O 90% | 2.74 | 1.94 | 1.00 | 1.89 |
| 50 | 19.83 | O 69% | 0.95 | 0.90 | 0.43 | 0.76 |
| 51 | 20.06 | O 77% | 1.40 | 1.28 | 0.52 | 1.07 |
| 52 | 20.76 | O 84% | 0.87 | 1.40 | 0.30 | 0.86 |
| 53 | 22.00 | O 84% | 0.57 | 1.23 | 0.23 | 0.67 |
| 54 | 24.11 | O 94% | 1.59 | 0.85 | 0.15 | 0.86 |
| 55 | 25.14 | O 77% | 1.18 | 0.41 | 0.00 | 0.53 |
| 56 | 25.22 | O 73% | 0.82 | 0.47 | 0.09 | 0.46 |
| 57 | 26.04 | O 86% | 0.30 | 0.07 | −0.12 | 0.08 |
| 58 | 26.12 | O 84% | 0.23 | −0.01 | −0.21 | 0.00 |
| 59 | 28.88 | O 88% | 1.03 | 0.23 | −0.04 | 0.41 |
| 60 | 29.89 | O 94% | 1.17 | 0.76 | 0.21 | 0.71 |

Over the whole mesh, with the branches numbered by frequency at each wave vector:

| Branch | Range (THz) | Mean γ | Its standard deviation | Heat capacity at 300 K (k) | Mostly |
| --- | --- | --- | --- | --- | --- |
| 1 | 0.23 to 1.78 | 0.89 | 0.67 | 0.996 | Au 71% |
| 2 | 0.33 to 1.90 | 0.83 | 0.56 | 0.995 | Au 68% |
| 3 | 0.54 to 2.01 | 0.84 | 0.50 | 0.993 | Au 69% |
| 4 | 1.41 to 2.17 | 0.78 | 0.46 | 0.992 | Au 70% |
| 5 | 1.79 to 2.43 | 0.98 | 0.45 | 0.991 | Au 73% |
| 6 | 1.88 to 2.59 | 1.11 | 0.48 | 0.990 | Au 79% |
| 7 | 2.12 to 2.72 | 1.12 | 0.51 | 0.988 | Au 71% |
| 8 | 2.18 to 2.77 | 1.08 | 0.53 | 0.987 | Au 73% |
| 9 | 2.37 to 2.88 | 0.75 | 0.66 | 0.985 | Au 62% |
| 10 | 2.46 to 2.99 | 0.73 | 0.80 | 0.984 | Au 71% |
| 11 | 2.69 to 3.16 | 1.13 | 0.93 | 0.982 | Au 77% |
| 12 | 2.83 to 3.42 | 0.92 | 0.86 | 0.980 | Au 61% |
| 13 | 3.05 to 3.83 | 1.05 | 1.12 | 0.975 | Au 68% |
| 14 | 3.14 to 3.85 | 1.89 | 0.63 | 0.974 | Au 88% |
| 15 | 3.23 to 4.07 | 0.96 | 1.20 | 0.972 | Au 60% |
| 16 | 4.12 to 4.64 | −0.28 | 0.52 | 0.960 | O 48% |
| 17 | 4.30 to 4.99 | −0.19 | 0.41 | 0.955 | O 46% |
| 18 | 4.49 to 5.16 | 0.00 | 0.45 | 0.950 | O 46% |
| 19 | 4.76 to 5.76 | 0.38 | 0.42 | 0.943 | O 57% |
| 20 | 5.07 to 5.84 | 0.26 | 0.41 | 0.939 | O 58% |
| 21 | 5.30 to 6.06 | 0.17 | 0.33 | 0.934 | O 56% |
| 22 | 5.46 to 6.32 | 0.00 | 0.34 | 0.929 | O 59% |
| 23 | 5.68 to 6.54 | 0.05 | 0.41 | 0.922 | O 69% |
| 24 | 6.40 to 6.78 | 0.23 | 0.32 | 0.912 | O 71% |
| 25 | 6.43 to 6.96 | 0.35 | 0.27 | 0.909 | O 55% |
| 26 | 6.72 to 7.21 | 0.37 | 0.31 | 0.904 | O 49% |
| 27 | 6.88 to 7.32 | 0.62 | 0.27 | 0.899 | O 47% |
| 28 | 7.02 to 7.63 | 0.53 | 0.39 | 0.893 | O 54% |
| 29 | 7.39 to 8.10 | 0.04 | 0.19 | 0.884 | O 81% |
| 30 | 7.63 to 8.22 | 0.15 | 0.33 | 0.875 | O 82% |
| 31 | 7.73 to 8.59 | 0.10 | 0.25 | 0.869 | O 85% |
| 32 | 8.27 to 8.75 | −0.09 | 0.22 | 0.859 | O 86% |
| 33 | 8.48 to 9.57 | −0.09 | 0.18 | 0.851 | O 88% |
| 34 | 8.61 to 9.62 | −0.08 | 0.12 | 0.840 | O 89% |
| 35 | 9.23 to 9.91 | 0.00 | 0.19 | 0.826 | O 84% |
| 36 | 9.66 to 10.36 | −0.09 | 0.19 | 0.811 | O 85% |
| 37 | 9.94 to 10.67 | 0.00 | 0.32 | 0.802 | O 83% |
| 38 | 10.17 to 10.90 | 0.24 | 0.40 | 0.792 | O 86% |
| 39 | 10.66 to 11.20 | 0.62 | 0.31 | 0.779 | O 93% |
| 40 | 10.97 to 11.39 | 0.70 | 0.27 | 0.772 | O 90% |
| 41 | 11.29 to 11.74 | 0.93 | 0.13 | 0.760 | O 90% |
| 42 | 12.17 to 12.77 | 1.19 | 0.07 | 0.727 | O 79% |
| 43 | 12.91 to 13.52 | 2.19 | 0.06 | 0.697 | O 97% |
| 44 | 13.66 to 14.48 | 1.60 | 0.32 | 0.669 | O 97% |
| 45 | 14.44 to 15.15 | 0.67 | 0.36 | 0.647 | O 94% |
| 46 | 14.85 to 15.38 | 2.01 | 0.08 | 0.628 | O 95% |
| 47 | 15.16 to 15.89 | 1.64 | 0.33 | 0.612 | O 93% |
| 48 | 15.85 to 16.31 | 0.70 | 0.30 | 0.597 | O 87% |
| 49 | 18.38 to 19.95 | 1.36 | 0.36 | 0.474 | O 84% |
| 50 | 19.75 to 20.05 | 1.02 | 0.22 | 0.457 | O 76% |
| 51 | 20.03 to 21.01 | 0.82 | 0.16 | 0.439 | O 77% |
| 52 | 20.81 to 21.41 | 0.71 | 0.07 | 0.415 | O 84% |
| 53 | 21.87 to 23.82 | 0.87 | 0.12 | 0.364 | O 89% |
| 54 | 23.87 to 24.88 | 0.88 | 0.09 | 0.320 | O 90% |
| 55 | 24.91 to 25.22 | 0.52 | 0.04 | 0.302 | O 76% |
| 56 | 25.21 to 26.05 | 0.44 | 0.18 | 0.290 | O 77% |
| 57 | 26.02 to 26.34 | 0.05 | 0.02 | 0.275 | O 83% |
| 58 | 26.07 to 28.09 | 0.09 | 0.11 | 0.269 | O 83% |
| 59 | 28.61 to 29.28 | 0.46 | 0.06 | 0.214 | O 90% |
| 60 | 29.15 to 30.34 | 0.68 | 0.04 | 0.201 | O 93% |

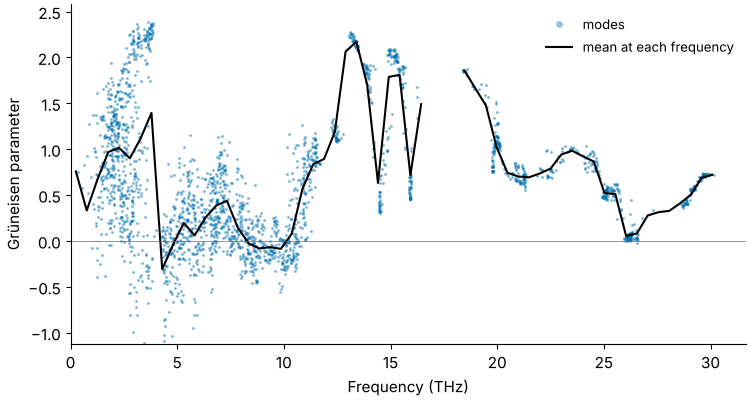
The volume Grüneisen parameters of 2,500 modes of F2 picked at random from the mesh, of which 15 lie outside the plot. A positive one softens as the crystal swells. Modes with a negative one hold 21.0% of the heat capacity at 300 K.

### Expansion to first order

Warming at a fixed cell builds up a thermal pressure, positive in compression, whose slope with temperature is Σ c·γᵢ/V over the modes, where c is a mode's heat capacity. Letting the cell yield turns that into α = S·Σ c·γ/V. At 300 K, Cv = 2.3073 k per atom and V = 13.230 Å³ per atom, so Cv/V = 2.4079 MPa/K.

| Direction | γ, weighted by heat capacity | Thermal pressure's slope (MPa/K) | α (10⁻⁶/K) |
| --- | --- | --- | --- |
| xx | 0.479 | 1.154 | −0.83 |
| yy | 0.666 | 1.603 | 2.59 |
| zz | 0.706 | 1.699 | 19.80 |
| yz | 0.000 | 0.000 | 0.00 |
| xz | −0.034 | −0.081 | −6.19 |
| xy | 0.000 | 0.000 | 0.00 |

The first three add up to a volume coefficient of 21.6×10⁻⁶/K, and the shears are engineering strains. The tensor's principal values are −1.3, 2.6, 20.3×10⁻⁶/K. Zero-point motion alone swells the static cell by 0.40% in volume. The heat capacity at constant pressure adds T·V·α·C·α, which is 0.0107 k per atom at 300 K.

| T (K) | γ = αBV/Cv | α along a (10⁻⁶/K) | along b | along c | α volume | Volume over the static one (%) | Cp (J/(K mol of atoms)) |
| --- | --- | --- | --- | --- | --- | --- | --- |
| 30 | 1.504 | −1.04 | 0.15 | 6.29 | 5.27 | 0.401 | 2.175 |
| 40 | 1.407 | −1.59 | 0.51 | 9.13 | 7.86 | 0.407 | 3.469 |
| 50 | 1.303 | −2.04 | 0.88 | 11.21 | 9.83 | 0.416 | 4.688 |
| 75 | 1.085 | −2.75 | 1.56 | 14.44 | 12.99 | 0.445 | 7.442 |
| 100 | 0.950 | −2.97 | 1.91 | 16.32 | 14.95 | 0.480 | 9.792 |
| 125 | 0.868 | −2.88 | 2.08 | 17.55 | 16.41 | 0.520 | 11.755 |
| 150 | 0.817 | −2.62 | 2.16 | 18.40 | 17.58 | 0.562 | 13.391 |
| 200 | 0.757 | −1.96 | 2.30 | 19.40 | 19.38 | 0.655 | 15.949 |
| 250 | 0.721 | −1.34 | 2.44 | 19.89 | 20.65 | 0.755 | 17.842 |
| 300 | 0.697 | −0.83 | 2.59 | 20.12 | 21.55 | 0.861 | 19.273 |
| 350 | 0.681 | −0.44 | 2.72 | 20.23 | 22.21 | 0.970 | 20.368 |
| 400 | 0.668 | −0.13 | 2.84 | 20.27 | 22.69 | 1.083 | 21.214 |
| 450 | 0.659 | 0.11 | 2.93 | 20.29 | 23.06 | 1.197 | 21.874 |
| 500 | 0.652 | 0.30 | 3.01 | 20.29 | 23.33 | 1.313 | 22.397 |
| 600 | 0.642 | 0.58 | 3.12 | 20.27 | 23.72 | 1.548 | 23.158 |
| 700 | 0.635 | 0.76 | 3.20 | 20.26 | 23.97 | 1.787 | 23.674 |
| 800 | 0.631 | 0.88 | 3.25 | 20.24 | 24.14 | 2.027 | 24.042 |
| 900 | 0.628 | 0.97 | 3.29 | 20.22 | 24.26 | 2.269 | 24.315 |
| 1000 | 0.626 | 1.04 | 3.32 | 20.21 | 24.34 | 2.512 | 24.527 |

Under 30 K the mesh is too coarse for the few modes that count.

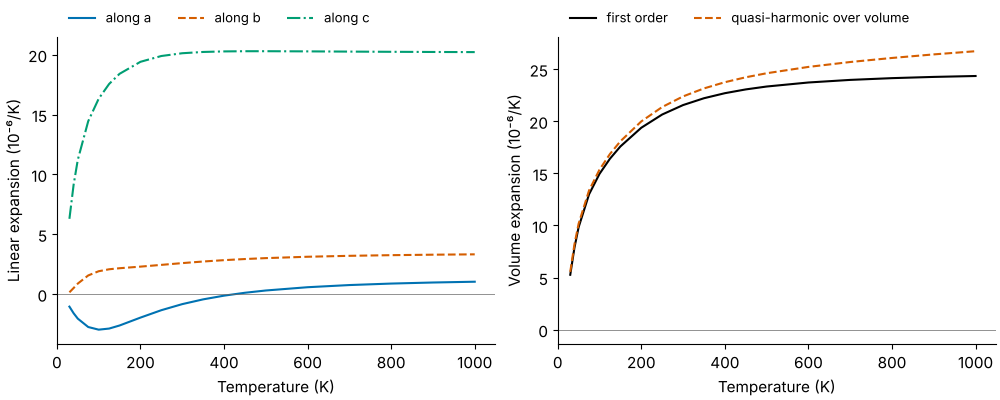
The coefficients of thermal expansion of F2, along the conventional cell's axes to first order (left) and of its volume (right). The quasi-harmonic curve ends where its least free energy leaves the volumes in the fit, or at 1,000 K.

### The quasi-harmonic approximation over volume

At each of these volumes the cell's shape and the atoms were relaxed in the static potential, and the phonons were calculated again. Energies are in meV per atom, the static one being measured from the static minimum.

| Change (%) | Volume (Å³/atom) | Static energy | Static pressure (GPa) | Lowest mode (THz) | Mean (THz) | Phonons' free energy at 0 K | 300 K | 600 K | 900 K | In the fit |
| --- | --- | --- | --- | --- | --- | --- | --- | --- | --- | --- |
| −3.5 | 12.767 | 4.33 | 3.144 | 0.24 | 10.654 | 66.09 | 30.73 | −65.76 | −198.87 | yes |
| −2.0 | 12.965 | 1.36 | 1.686 | 0.23 | 10.583 | 65.65 | 29.83 | −67.35 | −201.20 | yes |
| −1.0 | 13.098 | 0.33 | 0.810 | 0.23 | 10.539 | 65.38 | 29.26 | −68.38 | −202.70 | yes |
| 0.0 | 13.230 | 0.00 | 0.000 | 0.23 | 10.498 | 65.12 | 28.71 | −69.35 | −204.12 | yes |
| 1.0 | 13.362 | 0.31 | −0.748 | 0.22 | 10.457 | 64.87 | 28.16 | −70.35 | −205.59 | yes |
| 2.0 | 13.495 | 1.22 | −1.434 | 0.22 | 10.419 | 64.63 | 27.62 | −71.33 | −207.03 | yes |
| 3.5 | 13.693 | 3.58 | −2.360 | 0.21 | 10.364 | 64.29 | 26.82 | −72.78 | −209.15 | yes |
| 5.0 | 13.891 | 7.02 | −3.173 | 0.21 | 10.312 | 63.97 | 26.06 | −74.16 | −211.19 | yes |
| 7.0 | 14.156 | 13.05 | −4.109 | 0.19 | 10.248 | 63.57 | 25.10 | −75.92 | −213.78 | yes |
| 9.5 | 14.487 | 22.58 | −5.088 | 0.18 | 10.172 | 63.10 | 23.99 | −77.97 | −216.79 | yes |

The static energy is fitted by a third-order Birch–Murnaghan curve, which gives the calculated pressures within 0.02 GPa, and the phonons' free energy by a parabola, which misses it at 300 K by at most 0.013 meV per atom. Their sum F is least at the equilibrium volume. There B = V·∂²F/∂V², α = (∂s/∂V)/B with s the entropy, and Cp = Cv + T·V·B·α².

| T (K) | Volume (Å³/atom) | B (GPa) | α volume (10⁻⁶/K) | The same to first order | Cp (J/(K mol of atoms)) |
| --- | --- | --- | --- | --- | --- |
| 0 | 13.2829 | 76.6 | 0.0 | 0.0 | 0.000 |
| 50 | 13.2859 | 76.4 | 10.2 | 9.8 | 4.713 |
| 75 | 13.2898 | 76.2 | 13.4 | 13.0 | 7.461 |
| 100 | 13.2945 | 76.1 | 15.4 | 15.0 | 9.809 |
| 125 | 13.3001 | 75.9 | 16.9 | 16.4 | 11.772 |
| 150 | 13.3057 | 75.7 | 18.1 | 17.6 | 13.410 |
| 200 | 13.3186 | 75.3 | 20.0 | 19.4 | 15.970 |
| 250 | 13.3323 | 74.9 | 21.4 | 20.6 | 17.865 |
| 300 | 13.3470 | 74.4 | 22.4 | 21.6 | 19.298 |
| 350 | 13.3620 | 73.9 | 23.2 | 22.2 | 20.393 |
| 400 | 13.3779 | 73.5 | 23.7 | 22.7 | 21.240 |
| 450 | 13.3938 | 73.0 | 24.2 | 23.1 | 21.901 |
| 500 | 13.4102 | 72.5 | 24.6 | 23.3 | 22.424 |
| 600 | 13.4437 | 71.6 | 25.2 | 23.7 | 23.187 |
| 700 | 13.4781 | 70.6 | 25.7 | 24.0 | 23.705 |
| 800 | 13.5129 | 69.7 | 26.1 | 24.1 | 24.075 |
| 900 | 13.5486 | 68.8 | 26.4 | 24.3 | 24.351 |
| 1000 | 13.5843 | 67.8 | 26.7 | 24.3 | 24.566 |

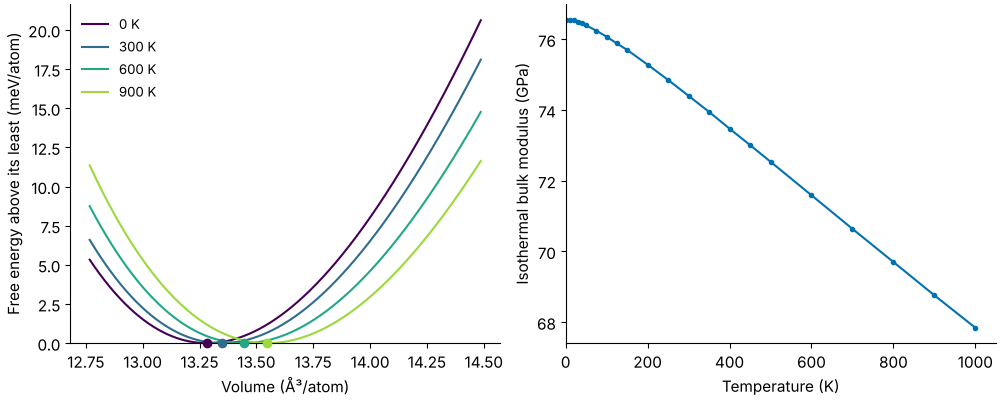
The fitted quasi-harmonic free energy of F2 against volume, each curve measured from its own lowest value, with a dot on each minimum that lies inside the range (left). The bulk modulus is the curvature at the minimum (right).

### Error bars

The first-order calculation was repeated with a supercell of 1300 atoms, a mesh of 8×8×6 and strains of ±1.0%. Its lowest mode is 0.33 THz. At 300 K the two runs give the following.

| Run | α along a (10⁻⁶/K) | along b | along c | α volume | γ = αBV/Cv | Static B (GPa) | Cp (J/(K mol of atoms)) | Entropy (J/(K mol of atoms)) |
| --- | --- | --- | --- | --- | --- | --- | --- | --- |
| Main | −0.83 | 2.59 | 20.12 | 21.55 | 0.70 | 77.92 | 19.27 | 23.53 |
| Repeated | −0.80 | 2.67 | 19.78 | 21.31 | 0.69 | 77.92 | 19.27 | 23.53 |

The fit over volume was repeated without an outer volume.

| Fit | B (GPa) | α volume (10⁻⁶/K) |
| --- | --- | --- |
| All volumes | 74.40 | 22.38 |
| Without the smallest | 74.31 | 22.52 |
| Without the largest | 74.34 | 22.40 |

The potential was tested against r²SCAN+rVV10 in a cell of 20 atoms of F2, at rest and with every atom moved at random by about 0.06 Å along each axis, one way and then the opposite way. The part of the forces that changes sign is harmonic, and the part that keeps its sign is anharmonic.

| Part | DFT's rms force (eV/Å) | The potential's over DFT's, by least squares | Rms miss |
| --- | --- | --- | --- |
| Harmonic | 2.1348 | 0.99 | 3% |
| Anharmonic | 0.5423 | 1.00 | 3% |

Scaling each set of constants to match DFT gives a further row. The expansion goes as the cubic constants over the square of the harmonic ones, γ as their plain ratio, B as the harmonic ones, and the entropy as −1.5R times their logarithm.

| Value | Source | Arithmetic | Change |
| --- | --- | --- | --- |
| Volume expansion, first order (10⁻⁶/K) | supercell, mesh and strain | 21.31 − 21.55 | −0.24 |
| Volume expansion, first order (10⁻⁶/K) | the two theories | 22.38 − 21.55 | 0.83 |
| Volume expansion, first order (10⁻⁶/K) | the potential against DFT | 21.55 × (0.99²/1.00 − 1) | −0.43 |
| Volume expansion, quasi-harmonic over volume (10⁻⁶/K) | the two theories | 21.55 − 22.38 | −0.83 |
| Volume expansion, quasi-harmonic over volume (10⁻⁶/K) | the fit's range | 22.52 − 22.38 | 0.14 |
| Volume expansion, quasi-harmonic over volume (10⁻⁶/K) | the potential against DFT | 22.38 × (0.99²/1.00 − 1) | −0.45 |
| Grüneisen parameter, αBV/Cv | supercell, mesh and strain | 0.69 − 0.70 | −0.01 |
| Grüneisen parameter, αBV/Cv | the two theories | 0.83 × 0.0324, which is BV/Cv in 10⁶ K | 0.03 |
| Grüneisen parameter, αBV/Cv | the potential against DFT | 0.70 × (0.99/1.00 − 1) | −0.01 |
| Cp (J/(K mol of atoms)) | supercell, mesh and strain | 19.27 − 19.27 | 0.00 |
| Cp (J/(K mol of atoms)) | the expansion's bar | 2 × 0.97/24.13 × 0.09, which is Cp − Cv; 24.13 is the sum of the principal expansions without their signs | 0.01 |
| Vibrational entropy (J/(K mol of atoms)) | supercell, mesh and strain | 23.53 − 23.53 | 0.00 |
| Vibrational entropy (J/(K mol of atoms)) | the potential against DFT | 1.5R × ln 0.99 | −0.13 |
| Static bulk modulus (GPa) | supercell, mesh and strain | 77.92 − 77.92 | 0.00 |
| Static bulk modulus (GPa) | the potential against DFT | 77.92 × (1/0.99 − 1) | 0.79 |
| Bulk modulus, quasi-harmonic over volume (GPa) | the fit's range | 74.31 − 74.40 | −0.09 |
| Bulk modulus, quasi-harmonic over volume (GPa) | the potential against DFT | 74.40 × (1/0.99 − 1) | 0.75 |

A value's bar is the root of the sum of the squares of its changes, and at least one in the last place that is printed.

## The polymorph's values

| At 300 K | Value | Error bar | The bar covers |
| --- | --- | --- | --- |
| Volume expansion, first order (10⁻⁶/K) | 21.6 | ±1.0 | supercell, mesh and strain; the two theories; the potential against DFT |
| Volume expansion, quasi-harmonic over volume (10⁻⁶/K) | 22.4 | ±1.0 | the two theories; the fit's range; the potential against DFT |
| Grüneisen parameter, αBV/Cv | 0.70 | ±0.03 | supercell, mesh and strain; the two theories; the potential against DFT |
| Cp (J/(K mol of atoms)) | 19.27 | ±0.01 | supercell, mesh and strain; the expansion's bar |
| Vibrational entropy (J/(K mol of atoms)) | 23.53 | ±0.13 | supercell, mesh and strain; the potential against DFT |
| Static bulk modulus (GPa) | 77.9 | ±0.8 | supercell, mesh and strain; the potential against DFT |
| Bulk modulus, quasi-harmonic over volume (GPa) | 74.4 | ±0.8 | the fit's range; the potential against DFT |
| Cp (J/(g K)) | 0.267 | ±0.001 | supercell, mesh and strain; the expansion's bar |
| Debye temperature of the hot limit, from the mean square frequency (K) | 815 | not calculated | nothing |

The linear expansion of F2 at 300 K, to first order and in 10⁻⁶/K, is:

| Run | Along a | Along b | Along c | Least principal value | Middle | Greatest |
| --- | --- | --- | --- | --- | --- | --- |
| Main | −0.8 | 2.6 | 20.1 | −1.3 | 2.6 | 20.3 |
| Repeated with other settings | −0.8 | 2.7 | 19.8 | −1.3 | 2.7 | 19.9 |

No bar covers anharmonicity beyond the quasi-harmonic level or the functional's error. The test against DFT enters only as overall ratios of the forces in a fixed cell, and strains nothing, so the potential's error can be far over these bars, most of all in the bulk modulus. No separate long-range electric term is added to the phonons, so the splitting of longitudinal from transverse optical modes is missing at Γ and rough near it. Values above room temperature assume that the phase survives.
